# The melt: density, structure, diffusion and viscosity: Na3Li3In3Ga3Cu4C4, polymorph S1

The nominal charges in Na3Li3In3Ga3Cu4C4 are Na +1, Li +1, In +1, Ga +1, Cu +1 and C -4.

Classical molecular dynamics of the melt in a learned interatomic potential, with diffusion from mean squared displacements and viscosity from the Green–Kubo relation. A melt has no memory of a polymorph, so this holds for the composition. The box holds 240 atoms for 82 ps, so the melt cannot part into two liquids or lose a gas as a real one might, and diffusion in so small a box is somewhat too slow. The nuclei are classical, and the potential has no explicit electrons.

A box of 240 atoms was melted at 1480 K and drawn out into a cube. Copies were run at 1.05, 1.2 and 1.35 times 870 K, from which a slab of polymorph S1 showed signs of melting beside its melt in the runs on the crystal. The melting point may lie well below that. Each settled for 12 ps and was measured for 20 ps at zero pressure, and then ran for 50 ps at its mean volume with a weak thermostat. The time step was 2 fs.

A run is left out if it swelled to over 2.5 times the volume of the crystal at rest, as when something boils off, or if its volume drifted steadily by over 6% from the first three tenths of the measured stretch to the last three. So is any run hotter than one that swelled.

| T (K) | Volume over the crystal's | Drift (%) | Kept |
| --- | --- | --- | --- |
| 910 | 1.15 ± 0.01 | -0.5 | yes |
| 1040 | 1.16 ± 0.01 | 0.2 | yes |
| 1170 | 1.20 ± 0.01 | -1.5 | yes |

## Density and heat capacity

The enthalpy is measured from the crystal at rest, whose volume is 16.92 Å³ per atom. Errors are from five blocks, and are doubled, since a melt's blocks are correlated. The density is 1.66054 × 47.282/V, where 47.282 is the mean atomic mass.

| T set (K) | T found (K) | Enthalpy (meV/atom) | V (Å³/atom) | Density (g/cm³) |
| --- | --- | --- | --- | --- |
| 910 | 906 | 331.2 ± 5.6 | 19.38 ± 0.08 | 4.051 ± 0.017 |
| 1040 | 1027 | 375.4 ± 11.7 | 19.69 ± 0.13 | 3.988 ± 0.026 |
| 1170 | 1174 | 423.3 ± 5.0 | 20.22 ± 0.16 | 3.883 ± 0.031 |

A melt that is still settling, or boiling, shows a drift. These are successive tenths of each measured stretch, as the enthalpy and V.

| Tenth | 910 K | 1040 K | 1170 K |
| --- | --- | --- | --- |
| 1 | 319.2, 19.27 | 372.2, 19.65 | 421.4, 20.17 |
| 2 | 342.0, 19.41 | 394.1, 19.60 | 424.9, 20.44 |
| 3 | 334.2, 19.45 | 376.0, 19.60 | 439.5, 20.40 |
| 4 | 330.7, 19.39 | 370.8, 19.53 | 426.4, 20.14 |
| 5 | 338.2, 19.52 | 393.5, 19.82 | 427.9, 20.54 |
| 6 | 338.7, 19.53 | 389.2, 20.00 | 411.8, 20.32 |
| 7 | 332.1, 19.41 | 357.2, 19.75 | 416.1, 20.09 |
| 8 | 333.8, 19.21 | 355.6, 19.44 | 424.7, 19.81 |
| 9 | 322.0, 19.21 | 378.7, 19.83 | 414.9, 19.92 |
| 10 | 320.7, 19.42 | 366.8, 19.68 | 425.2, 20.36 |

A straight line's slope is Σ (T − T̄) y / Σ (T − T̄)², with the temperatures found, and its error is from the points' errors or their scatter, whichever is larger. With y = ln V the expansion is 5.72/36025 = 159 ± 34 × 10⁻⁶/K, and with y the enthalpy the heat capacity is 12359/36025 = 0.3431 meV/K per atom, or 3.98 ± 0.32 k.

## Structure

g(r) is the density of one element's atoms at a distance r from another's, over their mean density. It was gathered in steps of 0.05 Å, and is printed in steps of 0.1 Å from the first that isn't empty.

At 910 K:

| r (Å) | Li–Li | Li–C | Li–Na | Li–Cu | Li–Ga | Li–In | C–C | C–Na | C–Cu | C–Ga | C–In | Na–Na | Na–Cu | Na–Ga | Na–In | Cu–Cu | Cu–Ga | Cu–In | Ga–Ga | Ga–In | In–In |
| --- | --- | --- | --- | --- | --- | --- | --- | --- | --- | --- | --- | --- | --- | --- | --- | --- | --- | --- | --- | --- | --- |
| 1.15 | 0 | 0 | 0 | 0 | 0 | 0 | 1.56 | 0 | 0 | 0 | 0 | 0 | 0 | 0 | 0 | 0 | 0 | 0 | 0 | 0 | 0 |
| 1.25 | 0 | 0 | 0 | 0 | 0 | 0 | 38.14 | 0 | 0 | 0 | 0 | 0 | 0 | 0 | 0 | 0 | 0 | 0 | 0 | 0 | 0 |
| 1.35 | 0 | 0 | 0 | 0 | 0 | 0 | 8.59 | 0 | 0 | 0 | 0 | 0 | 0 | 0 | 0 | 0 | 0 | 0 | 0 | 0 | 0 |
| 1.45 | 0 | 0 | 0 | 0 | 0 | 0 | 0 | 0 | 0 | 0 | 0 | 0 | 0 | 0 | 0 | 0 | 0 | 0 | 0 | 0 | 0 |
| 1.55 | 0 | 0 | 0 | 0 | 0 | 0 | 0 | 0 | 0 | 0 | 0 | 0 | 0 | 0 | 0 | 0 | 0 | 0 | 0 | 0 | 0 |
| 1.65 | 0 | 0 | 0 | 0 | 0 | 0 | 0 | 0 | 0 | 0 | 0 | 0 | 0 | 0 | 0 | 0 | 0 | 0 | 0 | 0 | 0 |
| 1.75 | 0 | 0.11 | 0 | 0 | 0 | 0 | 0 | 0 | 0.03 | 0 | 0 | 0 | 0 | 0 | 0 | 0 | 0 | 0 | 0 | 0 | 0 |
| 1.85 | 0 | 0.97 | 0 | 0 | 0 | 0 | 0 | 0 | 0.16 | 0 | 0 | 0 | 0 | 0 | 0 | 0 | 0 | 0 | 0 | 0 | 0 |
| 1.95 | 0 | 3.60 | 0 | 0 | 0 | 0 | 0 | 0 | 0.34 | 0 | 0 | 0 | 0 | 0 | 0 | 0 | 0 | 0 | 0 | 0 | 0 |
| 2.05 | 0.04 | 6.66 | 0 | 0.01 | 0 | 0 | 0 | 0.06 | 0.25 | 0 | 0 | 0 | 0 | 0 | 0 | 0.01 | 0 | 0 | 0 | 0 | 0 |
| 2.15 | 0.12 | 8.02 | 0 | 0.03 | 0 | 0 | 0 | 0.30 | 0.09 | 0 | 0 | 0 | 0 | 0 | 0 | 0.21 | 0.22 | 0 | 0 | 0 | 0 |
| 2.25 | 0.31 | 7.59 | 0.01 | 0.08 | 0.02 | 0.01 | 0 | 1.37 | 0.04 | 0 | 0 | 0.01 | 0 | 0 | 0 | 1.22 | 1.86 | 0.02 | 0.04 | 0 | 0 |
| 2.35 | 0.66 | 5.80 | 0.05 | 0.20 | 0.11 | 0.02 | 0 | 2.87 | 0.03 | 0 | 0 | 0 | 0 | 0 | 0 | 3.98 | 4.99 | 0.34 | 0.39 | 0 | 0 |
| 2.45 | 1.34 | 4.34 | 0.17 | 0.34 | 0.31 | 0.07 | 0 | 4.36 | 0.01 | 0 | 0.01 | 0.02 | 0.01 | 0.01 | 0 | 6.44 | 8.02 | 1.34 | 1.52 | 0.12 | 0 |
| 2.55 | 1.88 | 3.54 | 0.35 | 0.51 | 0.59 | 0.27 | 0 | 4.78 | 0.01 | 0 | 0 | 0.04 | 0.05 | 0.04 | 0 | 7.04 | 8.43 | 3.31 | 2.97 | 0.55 | 0.06 |
| 2.65 | 2.31 | 2.65 | 0.70 | 0.51 | 0.60 | 0.53 | 0 | 4.91 | 0.01 | 0 | 0.01 | 0.12 | 0.10 | 0.18 | 0.04 | 6.13 | 6.89 | 4.67 | 3.88 | 1.48 | 0.34 |
| 2.75 | 2.41 | 2.24 | 1.02 | 0.54 | 0.79 | 0.78 | 0.02 | 4.22 | 0.01 | 0 | 0 | 0.32 | 0.21 | 0.31 | 0.23 | 4.45 | 5.05 | 4.97 | 4.27 | 2.56 | 1.16 |
| 2.85 | 3.00 | 1.82 | 1.49 | 0.55 | 0.86 | 1.03 | 0.04 | 3.59 | 0.01 | 0.01 | 0.01 | 0.49 | 0.32 | 0.60 | 0.48 | 3.52 | 3.50 | 4.26 | 3.56 | 3.02 | 2.59 |
| 2.95 | 3.09 | 1.85 | 1.92 | 0.51 | 0.80 | 1.07 | 0.17 | 2.95 | 0.02 | 0.01 | 0.01 | 0.83 | 0.37 | 0.82 | 0.76 | 2.39 | 2.50 | 3.47 | 3.07 | 3.15 | 3.35 |
| 3.05 | 2.67 | 1.78 | 2.32 | 0.43 | 0.81 | 1.13 | 0.31 | 2.42 | 0.06 | 0 | 0.01 | 1.27 | 0.46 | 0.79 | 1.28 | 1.79 | 1.88 | 2.47 | 2.81 | 2.78 | 3.82 |
| 3.15 | 2.50 | 2.03 | 2.57 | 0.39 | 0.69 | 1.04 | 0.57 | 2.02 | 0.13 | 0.02 | 0.02 | 1.58 | 0.49 | 0.98 | 1.39 | 1.36 | 1.51 | 1.89 | 2.22 | 2.37 | 3.52 |
| 3.25 | 2.35 | 2.08 | 2.51 | 0.33 | 0.56 | 0.90 | 1.06 | 1.79 | 0.10 | 0.03 | 0.02 | 1.88 | 0.37 | 0.93 | 1.54 | 1.04 | 1.09 | 1.39 | 1.71 | 2.04 | 3.19 |
| 3.35 | 1.96 | 1.81 | 2.31 | 0.30 | 0.60 | 0.78 | 1.56 | 1.60 | 0.05 | 0.03 | 0.03 | 2.14 | 0.41 | 0.91 | 1.65 | 0.93 | 0.97 | 1.16 | 1.55 | 1.69 | 2.78 |
| 3.45 | 1.98 | 1.31 | 2.43 | 0.27 | 0.42 | 0.63 | 2.06 | 1.54 | 0.03 | 0.06 | 0.06 | 2.32 | 0.36 | 0.82 | 1.42 | 0.86 | 0.76 | 0.90 | 1.40 | 1.38 | 2.24 |
| 3.55 | 1.82 | 1.09 | 2.23 | 0.24 | 0.41 | 0.62 | 2.48 | 1.44 | 0.03 | 0.09 | 0.08 | 2.24 | 0.36 | 0.70 | 1.30 | 0.84 | 0.82 | 0.76 | 1.34 | 1.16 | 1.67 |
| 3.65 | 1.51 | 0.79 | 2.10 | 0.23 | 0.34 | 0.50 | 2.85 | 1.38 | 0.04 | 0.15 | 0.13 | 2.19 | 0.33 | 0.55 | 1.15 | 0.99 | 0.82 | 0.79 | 1.28 | 1.04 | 1.42 |
| 3.75 | 1.34 | 0.69 | 1.87 | 0.25 | 0.33 | 0.44 | 3.16 | 1.19 | 0.04 | 0.23 | 0.17 | 2.06 | 0.29 | 0.55 | 1.07 | 1.02 | 0.86 | 0.74 | 1.12 | 0.98 | 1.36 |
| 3.85 | 1.49 | 0.71 | 1.60 | 0.22 | 0.32 | 0.51 | 3.22 | 1.15 | 0.06 | 0.21 | 0.24 | 2.09 | 0.28 | 0.51 | 0.88 | 1.19 | 0.94 | 0.70 | 1.08 | 0.91 | 1.04 |
| 3.95 | 1.50 | 0.74 | 1.56 | 0.21 | 0.35 | 0.48 | 3.17 | 0.92 | 0.05 | 0.31 | 0.31 | 1.81 | 0.29 | 0.47 | 0.79 | 1.28 | 1.00 | 0.72 | 1.26 | 0.85 | 0.95 |
| 4.05 | 1.34 | 0.77 | 1.44 | 0.26 | 0.29 | 0.43 | 3.29 | 0.87 | 0.09 | 0.40 | 0.37 | 1.66 | 0.27 | 0.42 | 0.76 | 1.61 | 1.22 | 0.79 | 1.33 | 0.93 | 0.90 |
| 4.15 | 1.40 | 0.86 | 1.37 | 0.27 | 0.29 | 0.38 | 3.15 | 0.79 | 0.12 | 0.38 | 0.51 | 1.59 | 0.31 | 0.45 | 0.65 | 1.92 | 1.45 | 0.88 | 1.46 | 0.90 | 0.79 |
| 4.25 | 1.40 | 0.93 | 1.32 | 0.33 | 0.37 | 0.39 | 2.94 | 0.85 | 0.16 | 0.43 | 0.53 | 1.45 | 0.28 | 0.37 | 0.61 | 2.13 | 1.61 | 0.99 | 1.60 | 1.05 | 0.77 |
| 4.35 | 1.39 | 1.02 | 1.35 | 0.35 | 0.39 | 0.40 | 2.86 | 0.85 | 0.16 | 0.44 | 0.60 | 1.27 | 0.28 | 0.44 | 0.54 | 2.31 | 1.83 | 1.10 | 1.83 | 1.06 | 0.92 |
| 4.45 | 1.38 | 1.27 | 1.30 | 0.38 | 0.40 | 0.44 | 2.79 | 0.90 | 0.21 | 0.48 | 0.70 | 1.27 | 0.32 | 0.42 | 0.50 | 2.43 | 1.93 | 1.34 | 1.88 | 1.18 | 0.85 |
| 4.55 | 1.35 | 1.38 | 1.30 | 0.46 | 0.45 | 0.44 | 2.63 | 0.89 | 0.22 | 0.50 | 0.75 | 1.15 | 0.36 | 0.41 | 0.53 | 2.44 | 2.01 | 1.52 | 1.94 | 1.34 | 0.92 |
| 4.65 | 1.36 | 1.41 | 1.26 | 0.49 | 0.52 | 0.50 | 2.59 | 1.04 | 0.25 | 0.54 | 0.82 | 1.12 | 0.41 | 0.39 | 0.54 | 2.39 | 2.07 | 1.68 | 1.93 | 1.44 | 1.00 |
| 4.75 | 1.28 | 1.56 | 1.36 | 0.55 | 0.51 | 0.50 | 2.38 | 1.14 | 0.28 | 0.53 | 0.86 | 1.18 | 0.51 | 0.45 | 0.47 | 2.31 | 2.06 | 1.82 | 1.83 | 1.51 | 1.15 |
| 4.85 | 1.20 | 1.57 | 1.33 | 0.63 | 0.55 | 0.61 | 2.09 | 1.21 | 0.28 | 0.61 | 0.84 | 1.05 | 0.55 | 0.49 | 0.52 | 2.26 | 2.08 | 1.86 | 1.99 | 1.57 | 1.18 |
| 4.95 | 1.32 | 1.59 | 1.27 | 0.66 | 0.62 | 0.66 | 1.96 | 1.32 | 0.29 | 0.58 | 0.87 | 1.18 | 0.59 | 0.55 | 0.52 | 2.15 | 1.96 | 1.89 | 1.82 | 1.59 | 1.22 |
| 5.05 | 1.24 | 1.69 | 1.23 | 0.67 | 0.60 | 0.67 | 1.83 | 1.40 | 0.30 | 0.57 | 0.87 | 1.19 | 0.67 | 0.58 | 0.61 | 1.91 | 1.82 | 1.89 | 1.70 | 1.56 | 1.24 |
| 5.15 | 1.12 | 1.69 | 1.26 | 0.71 | 0.67 | 0.71 | 1.59 | 1.48 | 0.30 | 0.56 | 0.84 | 1.20 | 0.72 | 0.60 | 0.63 | 1.68 | 1.77 | 1.81 | 1.56 | 1.58 | 1.35 |
| 5.25 | 1.22 | 1.69 | 1.17 | 0.69 | 0.73 | 0.76 | 1.51 | 1.53 | 0.33 | 0.58 | 0.85 | 1.19 | 0.76 | 0.68 | 0.64 | 1.53 | 1.54 | 1.69 | 1.39 | 1.46 | 1.25 |
| 5.35 | 1.15 | 1.66 | 1.09 | 0.67 | 0.71 | 0.79 | 1.28 | 1.48 | 0.37 | 0.59 | 0.84 | 1.23 | 0.83 | 0.73 | 0.70 | 1.31 | 1.46 | 1.60 | 1.34 | 1.41 | 1.22 |
| 5.45 | 1.13 | 1.70 | 1.13 | 0.69 | 0.76 | 0.84 | 1.11 | 1.60 | 0.37 | 0.57 | 0.86 | 1.17 | 0.87 | 0.71 | 0.75 | 1.17 | 1.36 | 1.45 | 1.28 | 1.35 | 1.23 |
| 5.55 | 1.08 | 1.65 | 1.16 | 0.71 | 0.76 | 0.88 | 1.03 | 1.60 | 0.36 | 0.57 | 0.82 | 1.15 | 0.86 | 0.83 | 0.79 | 1.12 | 1.25 | 1.37 | 1.12 | 1.17 | 1.27 |
| 5.65 | 1.07 | 1.63 | 1.13 | 0.71 | 0.78 | 0.89 | 0.97 | 1.62 | 0.39 | 0.56 | 0.79 | 1.16 | 0.84 | 0.77 | 0.85 | 1.01 | 1.16 | 1.31 | 1.12 | 1.20 | 1.14 |
| 5.75 | 1.10 | 1.58 | 1.11 | 0.69 | 0.78 | 0.94 | 0.97 | 1.63 | 0.42 | 0.53 | 0.81 | 1.10 | 0.83 | 0.84 | 0.89 | 0.94 | 1.11 | 1.21 | 1.01 | 1.18 | 1.25 |
| 5.85 | 1.05 | 1.52 | 1.10 | 0.66 | 0.80 | 0.99 | 0.91 | 1.60 | 0.41 | 0.56 | 0.78 | 1.10 | 0.87 | 0.84 | 0.91 | 0.99 | 1.11 | 1.13 | 1.05 | 1.13 | 1.13 |
| 5.95 | 1.13 | 1.44 | 1.07 | 0.65 | 0.82 | 0.96 | 0.87 | 1.57 | 0.45 | 0.59 | 0.75 | 1.09 | 0.86 | 0.85 | 0.91 | 0.92 | 1.08 | 1.06 | 1.05 | 1.06 | 1.21 |

At 1040 K:

| r (Å) | Li–Li | Li–C | Li–Na | Li–Cu | Li–Ga | Li–In | C–C | C–Na | C–Cu | C–Ga | C–In | Na–Na | Na–Cu | Na–Ga | Na–In | Cu–Cu | Cu–Ga | Cu–In | Ga–Ga | Ga–In | In–In |
| --- | --- | --- | --- | --- | --- | --- | --- | --- | --- | --- | --- | --- | --- | --- | --- | --- | --- | --- | --- | --- | --- |
| 1.15 | 0 | 0 | 0 | 0 | 0 | 0 | 1.68 | 0 | 0 | 0 | 0 | 0 | 0 | 0 | 0 | 0 | 0 | 0 | 0 | 0 | 0 |
| 1.25 | 0 | 0 | 0 | 0 | 0 | 0 | 40.27 | 0 | 0 | 0 | 0 | 0 | 0 | 0 | 0 | 0 | 0 | 0 | 0 | 0 | 0 |
| 1.35 | 0 | 0 | 0 | 0 | 0 | 0 | 7.08 | 0 | 0 | 0 | 0 | 0 | 0 | 0 | 0 | 0 | 0 | 0 | 0 | 0 | 0 |
| 1.45 | 0 | 0 | 0 | 0 | 0 | 0 | 0 | 0 | 0 | 0 | 0 | 0 | 0 | 0 | 0 | 0 | 0 | 0 | 0 | 0 | 0 |
| 1.55 | 0 | 0 | 0 | 0 | 0 | 0 | 0 | 0 | 0 | 0 | 0 | 0 | 0 | 0 | 0 | 0 | 0 | 0 | 0 | 0 | 0 |
| 1.65 | 0 | 0.01 | 0 | 0 | 0 | 0 | 0 | 0 | 0 | 0 | 0 | 0 | 0 | 0 | 0 | 0 | 0 | 0 | 0 | 0 | 0 |
| 1.75 | 0 | 0.16 | 0 | 0 | 0 | 0 | 0 | 0 | 0.07 | 0 | 0 | 0 | 0 | 0 | 0 | 0 | 0 | 0 | 0 | 0 | 0 |
| 1.85 | 0 | 1.21 | 0 | 0 | 0 | 0 | 0 | 0 | 0.40 | 0 | 0 | 0 | 0 | 0 | 0 | 0 | 0 | 0 | 0 | 0 | 0 |
| 1.95 | 0 | 3.78 | 0 | 0 | 0 | 0 | 0 | 0 | 0.46 | 0.01 | 0 | 0 | 0 | 0 | 0 | 0 | 0 | 0 | 0 | 0 | 0 |
| 2.05 | 0.04 | 6.33 | 0.01 | 0 | 0 | 0 | 0 | 0.07 | 0.33 | 0.03 | 0 | 0 | 0 | 0 | 0 | 0.02 | 0.02 | 0 | 0 | 0 | 0 |
| 2.15 | 0.22 | 7.53 | 0.01 | 0.04 | 0.01 | 0 | 0 | 0.49 | 0.17 | 0.02 | 0 | 0 | 0 | 0 | 0 | 0.27 | 0.40 | 0 | 0 | 0 | 0 |
| 2.25 | 0.45 | 7.07 | 0.06 | 0.10 | 0.02 | 0 | 0 | 1.39 | 0.05 | 0 | 0 | 0 | 0 | 0 | 0 | 1.60 | 2.14 | 0.04 | 0.12 | 0 | 0 |
| 2.35 | 0.75 | 6.21 | 0.11 | 0.24 | 0.11 | 0.03 | 0 | 2.84 | 0.03 | 0 | 0 | 0.02 | 0.02 | 0 | 0 | 3.98 | 4.93 | 0.42 | 0.56 | 0.01 | 0 |
| 2.45 | 1.20 | 4.50 | 0.21 | 0.36 | 0.32 | 0.15 | 0 | 4.10 | 0.02 | 0 | 0.01 | 0.03 | 0.03 | 0.02 | 0 | 5.91 | 7.16 | 1.55 | 1.45 | 0.18 | 0.01 |
| 2.55 | 1.89 | 3.62 | 0.42 | 0.51 | 0.51 | 0.29 | 0 | 4.51 | 0.01 | 0 | 0.01 | 0.05 | 0.09 | 0.06 | 0.01 | 6.05 | 7.35 | 3.39 | 2.86 | 0.83 | 0.04 |
| 2.65 | 2.19 | 2.80 | 0.81 | 0.53 | 0.69 | 0.60 | 0 | 4.37 | 0.01 | 0 | 0 | 0.16 | 0.22 | 0.15 | 0.11 | 5.57 | 6.21 | 4.66 | 3.60 | 1.68 | 0.44 |
| 2.75 | 2.58 | 2.31 | 1.17 | 0.62 | 0.75 | 0.91 | 0.02 | 3.97 | 0.02 | 0 | 0 | 0.29 | 0.33 | 0.29 | 0.22 | 4.38 | 4.57 | 4.66 | 3.49 | 2.87 | 1.13 |
| 2.85 | 2.58 | 2.05 | 1.53 | 0.53 | 0.71 | 1.03 | 0.04 | 3.55 | 0.02 | 0 | 0.01 | 0.60 | 0.37 | 0.56 | 0.53 | 3.14 | 3.63 | 3.99 | 3.35 | 3.46 | 2.35 |
| 2.95 | 2.75 | 1.74 | 1.90 | 0.49 | 0.87 | 1.01 | 0.17 | 2.90 | 0.05 | 0.01 | 0.01 | 0.94 | 0.43 | 0.83 | 0.95 | 2.41 | 2.63 | 3.15 | 3.01 | 3.34 | 2.87 |
| 3.05 | 2.73 | 1.85 | 2.11 | 0.52 | 0.66 | 0.98 | 0.34 | 2.45 | 0.14 | 0.02 | 0.02 | 1.26 | 0.52 | 0.85 | 1.17 | 1.89 | 1.98 | 2.58 | 2.48 | 2.96 | 3.41 |
| 3.15 | 2.40 | 1.94 | 2.35 | 0.40 | 0.64 | 0.99 | 0.65 | 2.02 | 0.17 | 0.03 | 0.02 | 1.60 | 0.57 | 0.96 | 1.40 | 1.44 | 1.58 | 1.92 | 1.80 | 2.70 | 3.06 |
| 3.25 | 2.32 | 2.07 | 2.37 | 0.35 | 0.55 | 0.81 | 0.89 | 1.82 | 0.12 | 0.04 | 0.04 | 1.87 | 0.51 | 0.93 | 1.67 | 1.17 | 1.25 | 1.47 | 1.76 | 2.25 | 2.64 |
| 3.35 | 2.12 | 1.69 | 2.39 | 0.35 | 0.51 | 0.79 | 1.48 | 1.72 | 0.07 | 0.03 | 0.06 | 1.94 | 0.50 | 0.86 | 1.43 | 0.96 | 1.06 | 1.19 | 1.37 | 1.94 | 2.48 |
| 3.45 | 1.98 | 1.41 | 2.12 | 0.34 | 0.45 | 0.73 | 1.97 | 1.56 | 0.03 | 0.06 | 0.07 | 2.23 | 0.45 | 0.76 | 1.37 | 0.97 | 0.97 | 0.98 | 1.28 | 1.44 | 2.00 |
| 3.55 | 1.83 | 1.04 | 2.08 | 0.27 | 0.36 | 0.63 | 2.36 | 1.52 | 0.04 | 0.10 | 0.10 | 2.20 | 0.42 | 0.72 | 1.30 | 0.92 | 0.86 | 0.86 | 1.13 | 1.42 | 1.69 |
| 3.65 | 1.63 | 0.90 | 1.97 | 0.27 | 0.33 | 0.56 | 2.87 | 1.41 | 0.05 | 0.11 | 0.18 | 2.23 | 0.39 | 0.67 | 1.08 | 1.03 | 0.92 | 0.76 | 1.19 | 1.28 | 1.45 |
| 3.75 | 1.55 | 0.78 | 1.74 | 0.26 | 0.28 | 0.45 | 3.04 | 1.25 | 0.07 | 0.15 | 0.21 | 1.87 | 0.35 | 0.57 | 1.02 | 1.00 | 0.91 | 0.81 | 1.14 | 1.19 | 1.22 |
| 3.85 | 1.50 | 0.71 | 1.58 | 0.28 | 0.31 | 0.45 | 3.20 | 1.02 | 0.08 | 0.20 | 0.28 | 2.01 | 0.36 | 0.58 | 0.89 | 1.28 | 0.95 | 0.77 | 1.02 | 0.97 | 1.09 |
| 3.95 | 1.48 | 0.77 | 1.52 | 0.28 | 0.26 | 0.45 | 3.15 | 1.03 | 0.11 | 0.23 | 0.37 | 1.78 | 0.31 | 0.49 | 0.78 | 1.32 | 1.03 | 0.78 | 1.15 | 0.99 | 0.92 |
| 4.05 | 1.49 | 0.78 | 1.50 | 0.27 | 0.32 | 0.39 | 3.13 | 0.92 | 0.13 | 0.28 | 0.42 | 1.64 | 0.31 | 0.48 | 0.72 | 1.58 | 1.26 | 0.84 | 1.23 | 1.02 | 0.98 |
| 4.15 | 1.40 | 0.88 | 1.34 | 0.28 | 0.29 | 0.42 | 3.04 | 0.88 | 0.15 | 0.31 | 0.50 | 1.47 | 0.29 | 0.46 | 0.62 | 1.68 | 1.37 | 0.90 | 1.29 | 1.03 | 0.91 |
| 4.25 | 1.43 | 0.98 | 1.39 | 0.35 | 0.32 | 0.43 | 2.98 | 0.91 | 0.22 | 0.34 | 0.55 | 1.48 | 0.32 | 0.43 | 0.56 | 1.97 | 1.59 | 1.05 | 1.54 | 1.07 | 0.85 |
| 4.35 | 1.48 | 1.03 | 1.40 | 0.37 | 0.35 | 0.47 | 2.95 | 0.95 | 0.21 | 0.43 | 0.66 | 1.27 | 0.34 | 0.44 | 0.60 | 2.01 | 1.75 | 1.11 | 1.51 | 1.16 | 0.83 |
| 4.45 | 1.46 | 1.19 | 1.32 | 0.40 | 0.38 | 0.46 | 2.84 | 0.94 | 0.22 | 0.39 | 0.69 | 1.34 | 0.36 | 0.41 | 0.56 | 2.26 | 1.80 | 1.33 | 1.53 | 1.25 | 0.87 |
| 4.55 | 1.27 | 1.30 | 1.30 | 0.44 | 0.42 | 0.46 | 2.81 | 1.00 | 0.25 | 0.45 | 0.72 | 1.20 | 0.40 | 0.47 | 0.49 | 2.26 | 1.94 | 1.54 | 1.75 | 1.32 | 0.92 |
| 4.65 | 1.27 | 1.41 | 1.37 | 0.50 | 0.45 | 0.50 | 2.59 | 1.01 | 0.28 | 0.41 | 0.77 | 1.08 | 0.44 | 0.46 | 0.51 | 2.30 | 1.93 | 1.58 | 1.78 | 1.46 | 0.90 |
| 4.75 | 1.39 | 1.48 | 1.32 | 0.54 | 0.49 | 0.56 | 2.29 | 1.13 | 0.29 | 0.49 | 0.83 | 1.15 | 0.48 | 0.49 | 0.55 | 2.21 | 2.04 | 1.73 | 1.79 | 1.53 | 1.05 |
| 4.85 | 1.32 | 1.62 | 1.35 | 0.54 | 0.52 | 0.56 | 2.10 | 1.20 | 0.32 | 0.47 | 0.87 | 1.13 | 0.54 | 0.49 | 0.53 | 2.18 | 2.04 | 1.75 | 1.83 | 1.57 | 1.10 |
| 4.95 | 1.17 | 1.60 | 1.31 | 0.64 | 0.61 | 0.66 | 1.96 | 1.25 | 0.33 | 0.51 | 0.86 | 1.19 | 0.59 | 0.56 | 0.61 | 2.03 | 1.94 | 1.79 | 1.70 | 1.56 | 1.20 |
| 5.05 | 1.24 | 1.64 | 1.33 | 0.67 | 0.62 | 0.64 | 1.83 | 1.36 | 0.35 | 0.52 | 0.85 | 1.17 | 0.68 | 0.63 | 0.60 | 1.94 | 1.79 | 1.80 | 1.62 | 1.59 | 1.24 |
| 5.15 | 1.13 | 1.66 | 1.23 | 0.67 | 0.66 | 0.73 | 1.70 | 1.45 | 0.37 | 0.53 | 0.87 | 1.18 | 0.72 | 0.67 | 0.60 | 1.75 | 1.69 | 1.74 | 1.56 | 1.55 | 1.25 |
| 5.25 | 1.21 | 1.68 | 1.18 | 0.71 | 0.67 | 0.75 | 1.49 | 1.43 | 0.35 | 0.53 | 0.81 | 1.16 | 0.76 | 0.67 | 0.63 | 1.56 | 1.56 | 1.74 | 1.59 | 1.49 | 1.30 |
| 5.35 | 1.17 | 1.72 | 1.18 | 0.72 | 0.66 | 0.84 | 1.33 | 1.55 | 0.41 | 0.57 | 0.85 | 1.14 | 0.78 | 0.75 | 0.68 | 1.39 | 1.45 | 1.56 | 1.41 | 1.48 | 1.26 |
| 5.45 | 1.12 | 1.62 | 1.18 | 0.67 | 0.67 | 0.87 | 1.24 | 1.50 | 0.39 | 0.52 | 0.81 | 1.17 | 0.86 | 0.73 | 0.71 | 1.31 | 1.39 | 1.52 | 1.38 | 1.38 | 1.24 |
| 5.55 | 1.04 | 1.67 | 1.12 | 0.66 | 0.72 | 0.84 | 1.11 | 1.53 | 0.43 | 0.52 | 0.82 | 1.14 | 0.85 | 0.83 | 0.80 | 1.13 | 1.22 | 1.39 | 1.23 | 1.32 | 1.18 |
| 5.65 | 1.12 | 1.59 | 1.21 | 0.66 | 0.73 | 0.88 | 0.97 | 1.54 | 0.42 | 0.54 | 0.81 | 1.11 | 0.87 | 0.85 | 0.82 | 1.15 | 1.19 | 1.33 | 1.24 | 1.24 | 1.20 |
| 5.75 | 1.11 | 1.57 | 1.14 | 0.64 | 0.72 | 0.91 | 0.88 | 1.58 | 0.45 | 0.54 | 0.75 | 1.10 | 0.86 | 0.87 | 0.83 | 1.00 | 1.18 | 1.24 | 1.18 | 1.21 | 1.13 |
| 5.85 | 1.01 | 1.52 | 1.10 | 0.64 | 0.71 | 0.97 | 0.88 | 1.58 | 0.47 | 0.57 | 0.79 | 1.07 | 0.85 | 0.88 | 0.90 | 0.98 | 1.13 | 1.21 | 1.09 | 1.17 | 1.11 |
| 5.95 | 1.13 | 1.53 | 1.13 | 0.69 | 0.73 | 0.91 | 0.83 | 1.51 | 0.48 | 0.55 | 0.77 | 1.04 | 0.83 | 0.84 | 0.87 | 1.06 | 1.10 | 1.15 | 1.06 | 1.18 | 1.11 |

At 1170 K:

| r (Å) | Li–Li | Li–C | Li–Na | Li–Cu | Li–Ga | Li–In | C–C | C–Na | C–Cu | C–Ga | C–In | Na–Na | Na–Cu | Na–Ga | Na–In | Cu–Cu | Cu–Ga | Cu–In | Ga–Ga | Ga–In | In–In |
| --- | --- | --- | --- | --- | --- | --- | --- | --- | --- | --- | --- | --- | --- | --- | --- | --- | --- | --- | --- | --- | --- |
| 1.15 | 0 | 0 | 0 | 0 | 0 | 0 | 2.31 | 0 | 0 | 0 | 0 | 0 | 0 | 0 | 0 | 0 | 0 | 0 | 0 | 0 | 0 |
| 1.25 | 0 | 0 | 0 | 0 | 0 | 0 | 39.22 | 0 | 0 | 0 | 0 | 0 | 0 | 0 | 0 | 0 | 0 | 0 | 0 | 0 | 0 |
| 1.35 | 0 | 0 | 0 | 0 | 0 | 0 | 8.75 | 0 | 0 | 0 | 0 | 0 | 0 | 0 | 0 | 0 | 0 | 0 | 0 | 0 | 0 |
| 1.45 | 0 | 0 | 0 | 0 | 0 | 0 | 0.05 | 0 | 0 | 0 | 0 | 0 | 0 | 0 | 0 | 0 | 0 | 0 | 0 | 0 | 0 |
| 1.55 | 0 | 0 | 0 | 0 | 0 | 0 | 0 | 0 | 0 | 0 | 0 | 0 | 0 | 0 | 0 | 0 | 0 | 0 | 0 | 0 | 0 |
| 1.65 | 0 | 0.01 | 0 | 0 | 0 | 0 | 0 | 0 | 0 | 0 | 0 | 0 | 0 | 0 | 0 | 0 | 0 | 0 | 0 | 0 | 0 |
| 1.75 | 0 | 0.21 | 0 | 0 | 0 | 0 | 0 | 0 | 0.03 | 0 | 0 | 0 | 0 | 0 | 0 | 0 | 0 | 0 | 0 | 0 | 0 |
| 1.85 | 0.01 | 1.46 | 0 | 0 | 0 | 0 | 0 | 0 | 0.24 | 0 | 0 | 0 | 0 | 0 | 0 | 0 | 0 | 0 | 0 | 0 | 0 |
| 1.95 | 0.02 | 4.10 | 0 | 0 | 0 | 0 | 0 | 0 | 0.42 | 0 | 0 | 0 | 0 | 0 | 0 | 0 | 0 | 0 | 0 | 0 | 0 |
| 2.05 | 0.07 | 6.46 | 0.01 | 0.01 | 0 | 0 | 0 | 0.07 | 0.24 | 0.02 | 0 | 0 | 0 | 0 | 0 | 0.03 | 0.04 | 0 | 0 | 0 | 0 |
| 2.15 | 0.11 | 7.39 | 0.01 | 0.06 | 0.03 | 0 | 0 | 0.51 | 0.12 | 0.01 | 0.01 | 0 | 0 | 0 | 0 | 0.37 | 0.36 | 0 | 0.01 | 0 | 0 |
| 2.25 | 0.45 | 6.50 | 0.02 | 0.12 | 0.08 | 0 | 0 | 1.67 | 0.05 | 0.01 | 0.01 | 0 | 0 | 0 | 0 | 1.82 | 2.37 | 0.08 | 0.21 | 0 | 0 |
| 2.35 | 0.75 | 5.60 | 0.15 | 0.22 | 0.13 | 0.04 | 0 | 3.00 | 0.03 | 0 | 0 | 0.02 | 0.01 | 0.01 | 0 | 3.96 | 5.30 | 0.53 | 0.87 | 0.03 | 0 |
| 2.45 | 1.03 | 4.44 | 0.22 | 0.44 | 0.39 | 0.17 | 0 | 4.19 | 0.02 | 0.01 | 0.02 | 0.02 | 0.03 | 0.02 | 0 | 6.03 | 6.90 | 1.86 | 1.71 | 0.25 | 0.02 |
| 2.55 | 1.75 | 3.40 | 0.49 | 0.46 | 0.65 | 0.32 | 0 | 4.67 | 0.02 | 0.01 | 0.01 | 0.07 | 0.13 | 0.07 | 0.02 | 5.81 | 6.69 | 3.66 | 3.32 | 0.80 | 0.15 |
| 2.65 | 2.02 | 2.85 | 0.77 | 0.55 | 0.73 | 0.64 | 0 | 4.48 | 0 | 0.01 | 0.02 | 0.26 | 0.17 | 0.18 | 0.08 | 5.27 | 5.78 | 4.47 | 3.82 | 1.65 | 0.47 |
| 2.75 | 2.25 | 2.25 | 1.20 | 0.58 | 0.80 | 0.83 | 0.02 | 3.97 | 0.01 | 0 | 0 | 0.46 | 0.33 | 0.39 | 0.30 | 4.12 | 4.54 | 4.42 | 4.00 | 2.70 | 1.28 |
| 2.85 | 2.34 | 1.92 | 1.60 | 0.59 | 0.89 | 0.95 | 0.06 | 3.43 | 0.02 | 0 | 0.02 | 0.65 | 0.36 | 0.55 | 0.51 | 3.10 | 3.39 | 4.17 | 3.47 | 2.82 | 2.12 |
| 2.95 | 2.49 | 1.90 | 1.99 | 0.54 | 0.81 | 1.01 | 0.13 | 2.89 | 0.04 | 0.01 | 0.02 | 0.83 | 0.43 | 0.68 | 0.84 | 2.25 | 2.65 | 3.33 | 2.86 | 2.99 | 3.01 |
| 3.05 | 2.39 | 1.81 | 2.13 | 0.49 | 0.68 | 1.14 | 0.31 | 2.35 | 0.09 | 0.01 | 0.01 | 1.15 | 0.43 | 0.78 | 1.13 | 1.89 | 2.13 | 2.64 | 2.68 | 2.78 | 3.45 |
| 3.15 | 2.22 | 2.01 | 2.34 | 0.43 | 0.63 | 0.96 | 0.59 | 2.18 | 0.14 | 0.01 | 0.03 | 1.50 | 0.47 | 0.88 | 1.41 | 1.45 | 1.68 | 2.11 | 2.17 | 2.51 | 3.37 |
| 3.25 | 2.08 | 1.88 | 2.36 | 0.31 | 0.55 | 0.94 | 0.96 | 1.89 | 0.11 | 0.03 | 0.04 | 1.81 | 0.42 | 0.81 | 1.36 | 1.25 | 1.37 | 1.61 | 1.97 | 2.15 | 2.67 |
| 3.35 | 1.92 | 1.61 | 2.32 | 0.32 | 0.48 | 0.85 | 1.44 | 1.76 | 0.05 | 0.04 | 0.07 | 2.01 | 0.41 | 0.77 | 1.26 | 1.08 | 1.18 | 1.32 | 1.58 | 1.88 | 2.33 |
| 3.45 | 1.92 | 1.33 | 2.22 | 0.29 | 0.49 | 0.66 | 1.83 | 1.61 | 0.03 | 0.07 | 0.09 | 2.07 | 0.34 | 0.70 | 1.29 | 1.02 | 1.08 | 1.16 | 1.47 | 1.57 | 2.02 |
| 3.55 | 1.74 | 1.08 | 2.13 | 0.27 | 0.41 | 0.67 | 2.22 | 1.55 | 0.04 | 0.07 | 0.10 | 2.06 | 0.41 | 0.71 | 1.12 | 1.07 | 1.01 | 1.01 | 1.34 | 1.37 | 1.61 |
| 3.65 | 1.62 | 0.91 | 2.01 | 0.28 | 0.32 | 0.54 | 2.74 | 1.43 | 0.04 | 0.08 | 0.16 | 2.16 | 0.34 | 0.55 | 1.02 | 1.06 | 0.92 | 0.87 | 1.32 | 1.20 | 1.44 |
| 3.75 | 1.48 | 0.73 | 1.80 | 0.29 | 0.38 | 0.51 | 2.98 | 1.28 | 0.05 | 0.12 | 0.22 | 1.94 | 0.34 | 0.54 | 0.93 | 1.08 | 0.96 | 0.82 | 1.15 | 1.13 | 1.26 |
| 3.85 | 1.41 | 0.78 | 1.71 | 0.26 | 0.33 | 0.47 | 2.96 | 1.20 | 0.06 | 0.16 | 0.26 | 1.90 | 0.29 | 0.54 | 0.86 | 1.23 | 1.08 | 0.86 | 1.24 | 1.02 | 1.18 |
| 3.95 | 1.30 | 0.70 | 1.57 | 0.26 | 0.34 | 0.47 | 3.11 | 1.05 | 0.09 | 0.21 | 0.33 | 1.76 | 0.33 | 0.49 | 0.75 | 1.34 | 1.13 | 0.84 | 1.19 | 1.02 | 1.06 |
| 4.05 | 1.36 | 0.76 | 1.51 | 0.31 | 0.33 | 0.52 | 3.29 | 0.94 | 0.10 | 0.28 | 0.42 | 1.63 | 0.31 | 0.46 | 0.67 | 1.51 | 1.27 | 0.89 | 1.32 | 1.03 | 0.97 |
| 4.15 | 1.38 | 0.85 | 1.42 | 0.31 | 0.35 | 0.47 | 3.17 | 0.92 | 0.11 | 0.28 | 0.45 | 1.53 | 0.31 | 0.42 | 0.65 | 1.71 | 1.50 | 0.98 | 1.42 | 1.00 | 1.00 |
| 4.25 | 1.36 | 0.92 | 1.46 | 0.41 | 0.37 | 0.42 | 2.96 | 0.98 | 0.14 | 0.35 | 0.54 | 1.47 | 0.29 | 0.39 | 0.62 | 1.83 | 1.55 | 1.11 | 1.53 | 0.99 | 0.95 |
| 4.35 | 1.45 | 1.01 | 1.45 | 0.40 | 0.36 | 0.49 | 2.96 | 0.95 | 0.19 | 0.32 | 0.56 | 1.39 | 0.33 | 0.43 | 0.57 | 2.00 | 1.72 | 1.17 | 1.56 | 1.15 | 0.98 |
| 4.45 | 1.35 | 1.14 | 1.36 | 0.46 | 0.40 | 0.44 | 2.71 | 0.97 | 0.20 | 0.37 | 0.65 | 1.32 | 0.36 | 0.44 | 0.63 | 2.16 | 1.86 | 1.37 | 1.64 | 1.25 | 0.90 |
| 4.55 | 1.32 | 1.21 | 1.37 | 0.45 | 0.46 | 0.44 | 2.70 | 1.03 | 0.22 | 0.44 | 0.69 | 1.32 | 0.40 | 0.44 | 0.54 | 2.16 | 1.96 | 1.49 | 1.66 | 1.34 | 0.98 |
| 4.65 | 1.42 | 1.34 | 1.41 | 0.48 | 0.47 | 0.52 | 2.65 | 1.09 | 0.24 | 0.42 | 0.72 | 1.22 | 0.44 | 0.46 | 0.53 | 2.16 | 1.97 | 1.57 | 1.87 | 1.44 | 1.01 |
| 4.75 | 1.30 | 1.43 | 1.34 | 0.53 | 0.53 | 0.52 | 2.30 | 1.17 | 0.23 | 0.44 | 0.76 | 1.23 | 0.50 | 0.52 | 0.52 | 2.13 | 1.96 | 1.83 | 1.89 | 1.51 | 1.15 |
| 4.85 | 1.25 | 1.49 | 1.32 | 0.60 | 0.52 | 0.57 | 2.26 | 1.25 | 0.29 | 0.47 | 0.81 | 1.19 | 0.55 | 0.49 | 0.55 | 2.14 | 1.97 | 1.75 | 1.93 | 1.54 | 1.24 |
| 4.95 | 1.17 | 1.58 | 1.26 | 0.61 | 0.56 | 0.61 | 2.14 | 1.30 | 0.28 | 0.48 | 0.82 | 1.26 | 0.56 | 0.52 | 0.59 | 2.07 | 2.01 | 1.70 | 1.86 | 1.65 | 1.17 |
| 5.05 | 1.22 | 1.58 | 1.21 | 0.65 | 0.62 | 0.66 | 1.85 | 1.42 | 0.29 | 0.50 | 0.84 | 1.14 | 0.59 | 0.58 | 0.60 | 1.93 | 1.86 | 1.81 | 1.67 | 1.55 | 1.24 |
| 5.15 | 1.16 | 1.64 | 1.25 | 0.66 | 0.61 | 0.68 | 1.74 | 1.45 | 0.31 | 0.52 | 0.81 | 1.29 | 0.71 | 0.62 | 0.64 | 1.81 | 1.74 | 1.72 | 1.58 | 1.53 | 1.28 |
| 5.25 | 1.18 | 1.65 | 1.16 | 0.68 | 0.63 | 0.78 | 1.59 | 1.47 | 0.33 | 0.49 | 0.85 | 1.12 | 0.72 | 0.63 | 0.63 | 1.54 | 1.59 | 1.68 | 1.48 | 1.53 | 1.36 |
| 5.35 | 1.12 | 1.67 | 1.20 | 0.67 | 0.69 | 0.75 | 1.40 | 1.50 | 0.32 | 0.52 | 0.85 | 1.15 | 0.75 | 0.68 | 0.70 | 1.49 | 1.52 | 1.64 | 1.39 | 1.41 | 1.18 |
| 5.45 | 1.09 | 1.63 | 1.19 | 0.67 | 0.66 | 0.80 | 1.21 | 1.53 | 0.36 | 0.51 | 0.80 | 1.15 | 0.79 | 0.70 | 0.72 | 1.31 | 1.39 | 1.51 | 1.35 | 1.43 | 1.24 |
| 5.55 | 1.10 | 1.61 | 1.18 | 0.64 | 0.76 | 0.83 | 1.20 | 1.57 | 0.36 | 0.51 | 0.80 | 1.15 | 0.81 | 0.74 | 0.75 | 1.28 | 1.29 | 1.42 | 1.28 | 1.41 | 1.27 |
| 5.65 | 1.02 | 1.65 | 1.16 | 0.63 | 0.72 | 0.82 | 1.08 | 1.63 | 0.36 | 0.48 | 0.76 | 1.19 | 0.80 | 0.73 | 0.78 | 1.11 | 1.30 | 1.35 | 1.20 | 1.37 | 1.21 |
| 5.75 | 1.12 | 1.59 | 1.09 | 0.64 | 0.74 | 0.93 | 1.01 | 1.60 | 0.38 | 0.53 | 0.78 | 1.12 | 0.81 | 0.81 | 0.83 | 1.15 | 1.20 | 1.31 | 1.22 | 1.27 | 1.21 |
| 5.85 | 1.17 | 1.59 | 1.12 | 0.63 | 0.75 | 0.88 | 0.94 | 1.54 | 0.42 | 0.53 | 0.73 | 1.13 | 0.74 | 0.79 | 0.84 | 1.07 | 1.21 | 1.25 | 1.15 | 1.25 | 1.13 |
| 5.95 | 1.08 | 1.50 | 1.11 | 0.67 | 0.74 | 0.90 | 0.93 | 1.58 | 0.43 | 0.52 | 0.73 | 1.12 | 0.79 | 0.77 | 0.83 | 1.10 | 1.17 | 1.23 | 1.11 | 1.19 | 1.10 |

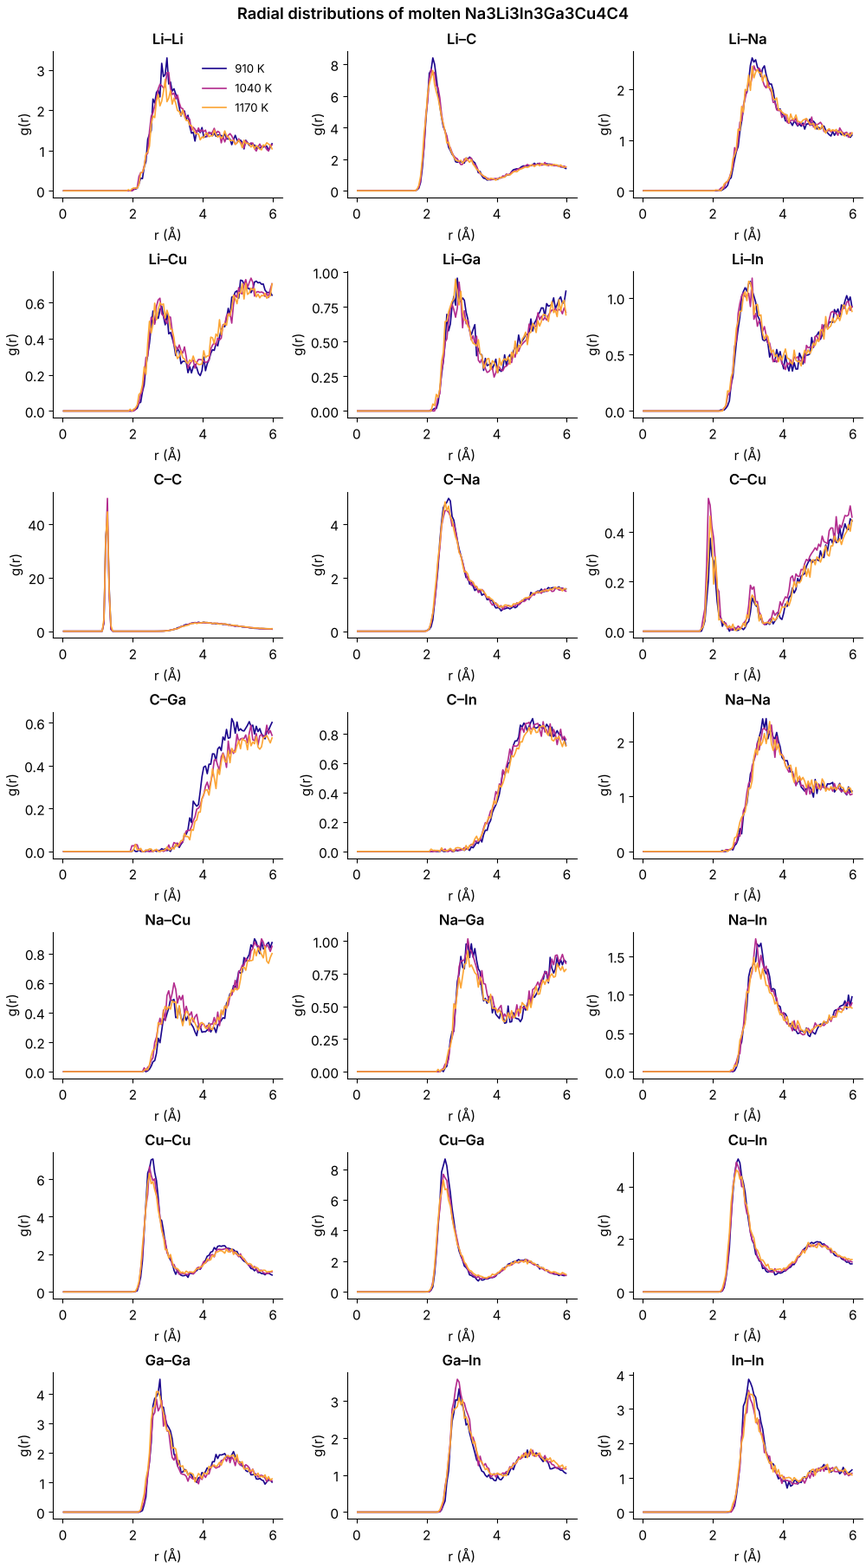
The radial distribution of each pair of elements in molten Na3Li3In3Ga3Cu4C4, at 910, 1040 and 1170 K.

The number of neighbours is the integral of 4πr²ρ g(r) out to the minimum after the first peak, on the finer steps. A peak under 0.8 doesn't count, and a pair is left out unless g(r), smoothed, then falls to under 1 and under 0.6 of the peak within the range gathered.

| T (K) | Pair | Peak (Å) | Height | Minimum (Å) | Of the second round the first | Of the first round the second |
| --- | --- | --- | --- | --- | --- | --- |
| 910 | Li–C | 2.18 | 8.4 | 3.85 | 5.21 | 3.91 |
| 1040 | Li–C | 2.12 | 7.7 | 3.90 | 5.24 | 3.93 |
| 1170 | Li–C | 2.18 | 7.6 | 3.90 | 5.00 | 3.75 |
| 910 | Li–Ga | 2.88 | 1.0 | 4.10 | 0.89 | 0.89 |
| 1170 | Li–Ga | 2.83 | 0.9 | 4.05 | 0.84 | 0.84 |
| 910 | Li–In | 3.08 | 1.1 | 4.30 | 1.29 | 1.29 |
| 1040 | Li–In | 2.88 | 1.0 | 4.10 | 1.13 | 1.13 |
| 1170 | Li–In | 3.03 | 1.1 | 4.50 | 1.47 | 1.47 |
| 910 | C–C | 1.28 | 41.1 | 1.55 | 1.00 | 1.00 |
| 1040 | C–C | 1.28 | 49.6 | 1.55 | 1.00 | 1.00 |
| 1170 | C–C | 1.28 | 44.5 | 1.60 | 1.00 | 1.00 |
| 910 | C–Na | 2.62 | 5.0 | 4.15 | 3.95 | 5.27 |
| 1040 | C–Na | 2.58 | 4.5 | 4.20 | 3.93 | 5.25 |
| 1170 | C–Na | 2.53 | 4.8 | 4.15 | 3.86 | 5.15 |
| 910 | Na–Ga | 3.28 | 1.0 | 4.65 | 1.48 | 1.48 |
| 1040 | Na–Ga | 3.18 | 1.0 | 4.45 | 1.34 | 1.34 |
| 1170 | Na–Ga | 3.18 | 0.9 | 4.25 | 1.07 | 1.07 |
| 910 | Na–In | 3.38 | 1.7 | 4.80 | 2.43 | 2.43 |
| 1040 | Na–In | 3.23 | 1.7 | 4.60 | 2.16 | 2.16 |
| 1170 | Na–In | 3.18 | 1.5 | 4.75 | 2.17 | 2.17 |
| 910 | Cu–Cu | 2.58 | 7.1 | 3.50 | 3.91 | 3.91 |
| 1040 | Cu–Cu | 2.48 | 6.7 | 3.55 | 3.79 | 3.79 |
| 910 | Cu–Ga | 2.53 | 8.7 | 3.55 | 3.38 | 4.50 |
| 1040 | Cu–Ga | 2.48 | 7.7 | 3.65 | 3.34 | 4.45 |
| 1170 | Cu–Ga | 2.48 | 7.3 | 3.70 | 3.32 | 4.42 |
| 910 | Cu–In | 2.73 | 5.0 | 3.85 | 2.75 | 3.66 |
| 1040 | Cu–In | 2.68 | 4.9 | 3.70 | 2.55 | 3.40 |
| 1170 | Cu–In | 2.68 | 4.6 | 3.80 | 2.73 | 3.64 |
| 910 | Ga–In | 2.93 | 3.3 | 3.95 | 2.48 | 2.48 |
| 1040 | Ga–In | 2.88 | 3.6 | 3.95 | 2.76 | 2.76 |
| 1170 | Ga–In | 2.93 | 3.1 | 4.20 | 2.94 | 2.94 |
| 910 | In–In | 3.03 | 3.9 | 4.25 | 3.39 | 3.39 |
| 1040 | In–In | 3.03 | 3.5 | 4.35 | 3.26 | 3.26 |
| 1170 | In–In | 3.03 | 3.5 | 4.50 | 3.54 | 3.54 |

The same integral, out to about a covalent bond's length, shows bonds between elements that were given negative nominal charges, which those charges don't allow for. The crystal's are counted for as many atoms.

| T (K) | Pair | Within (Å) | Bonds in the box |
| --- | --- | --- | --- |
| crystal at rest | C–C | 1.70 | 24.0 |
| 910 | C–C | 1.70 | 24.0 |
| 1040 | C–C | 1.70 | 24.0 |
| 1170 | C–C | 1.70 | 24.0 |

## Diffusion

The mean squared displacement of Li, in Å²:

| Time (ps) | 910 K | 1040 K | 1170 K |
| --- | --- | --- | --- |
| 0.1 | 0.72 | 0.86 | 1.01 |
| 0.2 | 1.10 | 1.36 | 1.63 |
| 0.3 | 1.41 | 1.78 | 2.19 |
| 0.4 | 1.69 | 2.14 | 2.71 |
| 0.7 | 2.47 | 3.16 | 4.16 |
| 1.2 | 3.63 | 4.71 | 6.56 |
| 1.9 | 5.15 | 6.85 | 9.80 |
| 3.1 | 7.72 | 10.54 | 15.12 |
| 5.0 | 11.54 | 15.94 | 23.23 |
| 7.5 | 16.29 | 22.98 | 32.95 |
| 10.0 | 20.68 | 30.61 | 42.98 |
| 12.5 | 25.37 | 38.39 | 51.65 |
| 15.0 | 29.81 | 46.85 | 61.21 |
| 17.5 | 33.79 | 56.76 | 69.36 |
| 20.0 | 39.17 | 66.23 | 79.59 |

The mean squared displacement of C, in Å²:

| Time (ps) | 910 K | 1040 K | 1170 K |
| --- | --- | --- | --- |
| 0.1 | 0.51 | 0.59 | 0.71 |
| 0.2 | 0.78 | 0.91 | 1.15 |
| 0.3 | 0.95 | 1.14 | 1.46 |
| 0.4 | 1.11 | 1.31 | 1.73 |
| 0.7 | 1.44 | 1.72 | 2.38 |
| 1.2 | 1.83 | 2.20 | 3.25 |
| 1.9 | 2.29 | 2.73 | 4.28 |
| 3.1 | 2.94 | 3.58 | 5.98 |
| 5.0 | 3.82 | 4.93 | 8.46 |
| 7.5 | 4.91 | 6.28 | 11.15 |
| 10.0 | 5.80 | 7.94 | 13.53 |
| 12.5 | 7.09 | 9.44 | 15.65 |
| 15.0 | 8.02 | 11.19 | 18.57 |
| 17.5 | 9.46 | 13.07 | 20.37 |
| 20.0 | 10.81 | 14.96 | 22.26 |

The mean squared displacement of Na, in Å²:

| Time (ps) | 910 K | 1040 K | 1170 K |
| --- | --- | --- | --- |
| 0.1 | 0.58 | 0.68 | 0.77 |
| 0.2 | 1.09 | 1.32 | 1.55 |
| 0.3 | 1.42 | 1.75 | 2.14 |
| 0.4 | 1.70 | 2.15 | 2.67 |
| 0.7 | 2.43 | 3.25 | 4.21 |
| 1.2 | 3.53 | 4.94 | 6.72 |
| 1.9 | 4.99 | 7.30 | 10.22 |
| 3.1 | 7.36 | 11.18 | 15.94 |
| 5.0 | 10.53 | 16.87 | 25.01 |
| 7.5 | 14.41 | 24.28 | 35.03 |
| 10.0 | 18.35 | 30.59 | 44.14 |
| 12.5 | 22.44 | 37.27 | 52.36 |
| 15.0 | 25.52 | 43.18 | 62.00 |
| 17.5 | 28.74 | 49.97 | 70.57 |
| 20.0 | 31.20 | 55.94 | 79.99 |

The mean squared displacement of Cu, in Å²:

| Time (ps) | 910 K | 1040 K | 1170 K |
| --- | --- | --- | --- |
| 0.1 | 0.22 | 0.26 | 0.29 |
| 0.2 | 0.43 | 0.53 | 0.63 |
| 0.3 | 0.59 | 0.76 | 0.94 |
| 0.4 | 0.73 | 0.97 | 1.23 |
| 0.7 | 1.10 | 1.54 | 2.05 |
| 1.2 | 1.63 | 2.38 | 3.30 |
| 1.9 | 2.33 | 3.49 | 4.95 |
| 3.1 | 3.44 | 5.35 | 7.80 |
| 5.0 | 5.12 | 7.98 | 12.01 |
| 7.5 | 7.32 | 11.01 | 16.92 |
| 10.0 | 9.50 | 14.11 | 21.48 |
| 12.5 | 11.35 | 16.69 | 26.15 |
| 15.0 | 13.04 | 19.23 | 29.52 |
| 17.5 | 15.33 | 21.63 | 33.42 |
| 20.0 | 17.07 | 24.42 | 36.22 |

The mean squared displacement of Ga, in Å²:

| Time (ps) | 910 K | 1040 K | 1170 K |
| --- | --- | --- | --- |
| 0.1 | 0.21 | 0.25 | 0.28 |
| 0.2 | 0.45 | 0.55 | 0.66 |
| 0.3 | 0.65 | 0.82 | 1.00 |
| 0.4 | 0.82 | 1.06 | 1.32 |
| 0.7 | 1.26 | 1.68 | 2.24 |
| 1.2 | 1.89 | 2.62 | 3.71 |
| 1.9 | 2.73 | 3.91 | 5.69 |
| 3.1 | 4.11 | 6.04 | 8.98 |
| 5.0 | 6.09 | 9.39 | 14.14 |
| 7.5 | 8.50 | 13.42 | 20.56 |
| 10.0 | 10.57 | 17.17 | 26.63 |
| 12.5 | 12.75 | 20.81 | 33.06 |
| 15.0 | 15.25 | 23.71 | 39.93 |
| 17.5 | 17.28 | 26.59 | 45.17 |
| 20.0 | 19.12 | 28.99 | 50.37 |

The mean squared displacement of In, in Å²:

| Time (ps) | 910 K | 1040 K | 1170 K |
| --- | --- | --- | --- |
| 0.1 | 0.15 | 0.18 | 0.20 |
| 0.2 | 0.41 | 0.47 | 0.55 |
| 0.3 | 0.62 | 0.74 | 0.89 |
| 0.4 | 0.81 | 0.98 | 1.21 |
| 0.7 | 1.27 | 1.61 | 2.09 |
| 1.2 | 1.95 | 2.49 | 3.38 |
| 1.9 | 2.91 | 3.62 | 5.02 |
| 3.1 | 4.50 | 5.50 | 7.75 |
| 5.0 | 7.03 | 8.46 | 12.07 |
| 7.5 | 10.45 | 12.18 | 17.17 |
| 10.0 | 13.80 | 15.83 | 21.78 |
| 12.5 | 17.50 | 19.18 | 26.42 |
| 15.0 | 21.18 | 23.02 | 31.87 |
| 17.5 | 25.05 | 26.90 | 36.05 |
| 20.0 | 28.61 | 30.13 | 41.34 |

D is a sixth of the slope between a tenth and four tenths of the run, with an error from resampling the atoms. The table has it in 10⁻⁵ cm²/s, which is a tenth of an Å²/ps.

| Element | 910 K | 1040 K | 1170 K |
| --- | --- | --- | --- |
| Li | 3.02 ± 0.34 | 5.59 ± 0.67 | 6.19 ± 0.76 |
| C | 0.77 ± 0.05 | 1.12 ± 0.12 | 1.54 ± 0.16 |
| Na | 2.33 ± 0.30 | 4.31 ± 0.52 | 6.04 ± 0.59 |
| Cu | 1.32 ± 0.11 | 1.80 ± 0.26 | 2.71 ± 0.28 |
| Ga | 1.46 ± 0.15 | 2.18 ± 0.21 | 4.08 ± 0.43 |
| In | 2.41 ± 0.30 | 2.42 ± 0.23 | 3.23 ± 0.26 |

## Viscosity

The viscosity is V/kT times the integral of a shear stress's correlation with itself. Five independent shear stresses were followed, each in two halves of the run, and the error is the standard error of those ten. The table has the integral in mPa s against its upper limit.

| Limit (ps) | 910 K | 1040 K | 1170 K |
| --- | --- | --- | --- |
| 0.2 | 2.36 ± 0.55 | 2.05 ± 0.48 | 1.82 ± 0.41 |
| 0.4 | 3.65 ± 1.12 | 3.12 ± 0.98 | 2.72 ± 0.83 |
| 0.6 | 4.88 ± 1.69 | 4.05 ± 1.47 | 3.43 ± 1.24 |
| 0.8 | 6.01 ± 2.23 | 4.89 ± 1.94 | 4.15 ± 1.63 |
| 1.0 | 7.07 ± 2.80 | 5.70 ± 2.42 | 4.82 ± 2.00 |
| 1.2 | 8.04 ± 3.35 | 6.44 ± 2.93 | 5.39 ± 2.38 |
| 1.4 | 9.03 ± 3.89 | 7.18 ± 3.44 | 5.98 ± 2.77 |
| 1.6 | 9.94 ± 4.45 | 7.93 ± 3.92 | 6.59 ± 3.16 |
| 1.8 | 10.82 ± 5.01 | 8.67 ± 4.36 | 7.22 ± 3.52 |
| 2.0 | 11.65 ± 5.59 | 9.42 ± 4.82 | 7.78 ± 3.90 |
| 2.2 | 12.57 ± 6.13 | 10.14 ± 5.29 | 8.35 ± 4.29 |
| 2.4 | 13.43 ± 6.70 | 10.88 ± 5.77 | 8.97 ± 4.69 |
| 2.6 | 14.32 ± 7.27 | 11.60 ± 6.24 | 9.51 ± 5.09 |
| 2.8 | 15.24 ± 7.82 | 12.37 ± 6.72 | 10.07 ± 5.48 |
| 3.0 | 16.18 ± 8.39 | 13.15 ± 7.19 | 10.69 ± 5.90 |
| 3.2 | 17.07 ± 8.97 | 13.93 ± 7.65 | 11.34 ± 6.31 |
| 3.4 | 17.96 ± 9.54 | 14.69 ± 8.11 | 11.88 ± 6.72 |
| 3.6 | 18.79 ± 10.11 | 15.39 ± 8.57 | 12.42 ± 7.13 |
| 3.8 | 19.65 ± 10.70 | 16.05 ± 9.03 | 12.93 ± 7.55 |
| 4.0 | 20.46 ± 11.30 | 16.66 ± 9.49 | 13.35 ± 7.96 |

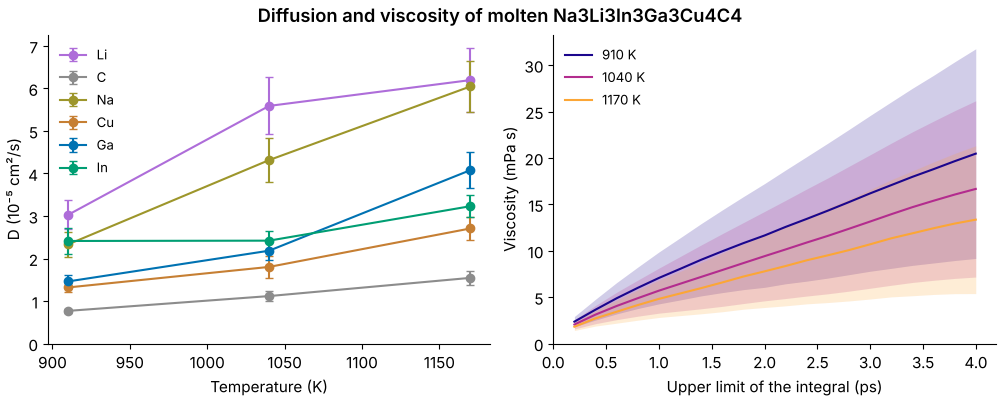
Each element's diffusion coefficient in molten Na3Li3In3Ga3Cu4C4 against temperature (left), and the Green–Kubo integral of its shear stress with its standard error (right). Its noise grows with the limit, so a viscosity is read from the first stretch that rises by under 15%, if there is one, and leaves out any later drift.

Noise grows with the limit, so the value taken is the mean over the first stretch, from 0.6, 1, 1.4 or 2 ps to twice that, in which the integral rises by under 15%. Half that stretch's change is added to its error in quadrature. Failing such a stretch the last is used, and gives only a lower limit if the rise is larger than the error. At 910 K it is 16.12 ± 9.49 mPa s, from 2 to 4 ps. At 1040 K it is 13.12 ± 8.03 mPa s, from 2 to 4 ps. At 1170 K it is 10.66 ± 6.53 mPa s, from 2 to 4 ps.
